# Fermi surface and conduction: Er3Bi8Sb, polymorph F2

The bands are VASP's, in r²SCAN, with a Hubbard U where the polymorph has one.

Er3Bi8Sb is treated as an alloy, with no charges.

## Fermi surface and conduction of Er3Bi8Sb (F2)

The values are those of state F2-1, which stands for 33% of the polymorph at 300 K. The other orderings are left out.

The cell, in Å, is the one relaxed in r²SCAN+rVV10, with 24 atoms. Tensors are in its Cartesian frame.

```
    0.0000     4.2361     0.0000
   -1.5253     0.0000    10.2975
   16.8800    -2.1181    -0.0023
```

The density was found in r²SCAN without spin polarisation or U, in VASP, with plane waves to 500 eV on an 8×3×8 mesh. The levels were then calculated on a 16×8×16 mesh, at 554 distinct points, and BoltzTraP2's Fourier series carried them to a 125×49×33 one. All that took 17439 s on 16 CPUs (AMD EPYC). These are the levels of the 8 bands that come nearest to the Fermi level, in eV from VASP's value of it, at the 120 points where one is nearest.

| k | Band 174 | Band 175 | Band 176 | Band 177 | Band 178 | Band 179 | Band 180 | Band 181 |
| --- | --- | --- | --- | --- | --- | --- | --- | --- |
| (0.125, 0, 0.062) | −0.493 | −0.332 | −0.179 | 0.000 | 0.122 | 0.555 | 0.706 | 0.836 |
| (0.438, 0, 0.25) | −1.317 | −0.991 | −0.877 | −0.757 | −0.521 | −0.316 | 0.000 | 0.376 |
| (0.188, 0, 0.312) | −0.763 | −0.577 | −0.440 | −0.146 | 0.000 | 0.577 | 0.717 | 0.911 |
| (0.062, −0.25, 0.312) | −0.477 | −0.326 | −0.137 | 0.000 | 0.118 | 0.350 | 0.599 | 0.799 |
| (0.5, 0, 0) | −1.269 | −1.096 | −0.818 | −0.708 | −0.526 | −0.412 | 0.001 | 0.188 |
| (0.5, 0, 0.062) | −1.276 | −1.088 | −0.825 | −0.717 | −0.512 | −0.409 | −0.001 | 0.168 |
| (0.062, −0.25, 0.375) | −0.457 | −0.328 | −0.136 | −0.001 | 0.143 | 0.352 | 0.592 | 0.788 |
| (0, −0.125, 0.375) | −0.374 | −0.129 | 0.001 | 0.152 | 0.240 | 0.421 | 0.547 | 0.602 |
| (0.125, 0.25, 0) | −0.532 | −0.457 | −0.384 | −0.090 | 0.002 | 0.327 | 0.616 | 0.706 |
| (0, 0.375, 0.375) | −0.416 | −0.320 | −0.248 | 0.002 | 0.336 | 0.579 | 0.695 | 0.890 |
| (−0.125, 0.125, 0) | −0.462 | −0.373 | −0.246 | −0.003 | 0.093 | 0.500 | 0.663 | 0.740 |
| (0, 0, 0.125) | −0.315 | −0.227 | −0.003 | 0.018 | 0.333 | 0.413 | 0.543 | 0.588 |
| (0, 0.125, 0.25) | −0.269 | −0.052 | 0.003 | 0.091 | 0.324 | 0.390 | 0.615 | 0.645 |
| (0.438, 0, 0.062) | −1.184 | −1.130 | −0.815 | −0.683 | −0.493 | −0.376 | −0.004 | 0.312 |
| (0.438, 0, 0.188) | −1.265 | −1.038 | −0.856 | −0.731 | −0.521 | −0.327 | −0.004 | 0.367 |
| (0, 0.125, 0.188) | −0.267 | −0.061 | −0.005 | 0.059 | 0.343 | 0.393 | 0.616 | 0.622 |
| (0.188, 0, 0.25) | −0.763 | −0.557 | −0.443 | −0.136 | −0.005 | 0.577 | 0.697 | 0.901 |
| (0.188, 0, 0.375) | −0.764 | −0.593 | −0.434 | −0.156 | 0.005 | 0.578 | 0.729 | 0.915 |
| (0.188, 0.125, 0.375) | −0.787 | −0.602 | −0.451 | −0.228 | −0.005 | 0.524 | 0.763 | 0.886 |
| (0.438, 0, 0) | −1.233 | −1.088 | −0.804 | −0.679 | −0.473 | −0.389 | 0.006 | 0.266 |
| (0.5, 0, 0.125) | −1.287 | −1.072 | −0.839 | −0.736 | −0.484 | −0.399 | −0.006 | 0.131 |
| (0.312, 0.25, 0.312) | −1.046 | −0.913 | −0.700 | −0.583 | −0.461 | −0.006 | 0.490 | 0.598 |
| (0.312, 0.125, 0.062) | −0.994 | −0.803 | −0.744 | −0.473 | −0.364 | 0.007 | 0.435 | 0.596 |
| (0.438, 0, 0.125) | −1.209 | −1.099 | −0.834 | −0.700 | −0.514 | −0.349 | −0.007 | 0.346 |
| (0.312, 0.25, 0.25) | −1.067 | −0.908 | −0.709 | −0.577 | −0.422 | −0.007 | 0.502 | 0.624 |
| (0.062, −0.25, 0.25) | −0.475 | −0.316 | −0.136 | −0.007 | 0.098 | 0.348 | 0.613 | 0.807 |
| (0, −0.125, 0.312) | −0.381 | −0.170 | −0.007 | 0.134 | 0.257 | 0.423 | 0.545 | 0.588 |
| (0.125, 0, 0.25) | −0.576 | −0.335 | −0.149 | 0.008 | 0.108 | 0.638 | 0.676 | 0.859 |
| (0, −0.125, 0.438) | −0.353 | −0.099 | 0.008 | 0.149 | 0.246 | 0.423 | 0.553 | 0.616 |
| (0.188, −0.125, 0.125) | −0.699 | −0.574 | −0.416 | −0.200 | −0.009 | 0.550 | 0.691 | 0.884 |
| (0.125, −0.125, 0.375) | −0.544 | −0.344 | −0.224 | −0.009 | 0.100 | 0.577 | 0.612 | 0.725 |
| (0.062, −0.25, 0.438) | −0.446 | −0.319 | −0.135 | −0.009 | 0.167 | 0.355 | 0.593 | 0.777 |
| (0.062, 0.25, 0) | −0.473 | −0.342 | −0.144 | −0.010 | 0.134 | 0.361 | 0.688 | 0.760 |
| (−0.125, 0.125, 0.062) | −0.478 | −0.381 | −0.261 | −0.010 | 0.088 | 0.513 | 0.661 | 0.740 |
| (0.188, 0, 0.188) | −0.762 | −0.544 | −0.433 | −0.135 | −0.010 | 0.579 | 0.673 | 0.885 |
| (0, 0.125, 0.312) | −0.278 | −0.052 | 0.010 | 0.114 | 0.311 | 0.392 | 0.603 | 0.665 |
| (0.125, −0.125, 0.312) | −0.515 | −0.327 | −0.224 | −0.010 | 0.104 | 0.574 | 0.607 | 0.729 |
| (0, 0, 0) | −0.344 | −0.261 | −0.023 | 0.012 | 0.393 | 0.426 | 0.486 | 0.580 |
| (−0.062, 0.25, 0) | −0.447 | −0.350 | −0.133 | −0.012 | 0.108 | 0.356 | 0.691 | 0.746 |
| (0.312, −0.125, 0.062) | −1.025 | −0.792 | −0.720 | −0.495 | −0.445 | 0.012 | 0.395 | 0.618 |
| (0.5, 0, 0.188) | −1.294 | −1.061 | −0.849 | −0.754 | −0.460 | −0.387 | −0.013 | 0.101 |
| (0.188, −0.125, 0.188) | −0.712 | −0.562 | −0.442 | −0.203 | 0.013 | 0.537 | 0.727 | 0.886 |
| (0, −0.25, 0.25) | −0.397 | −0.306 | −0.117 | 0.013 | 0.288 | 0.537 | 0.574 | 0.752 |
| (0.125, 0.125, 0.438) | −0.575 | −0.361 | −0.221 | −0.013 | 0.088 | 0.578 | 0.622 | 0.726 |
| (0.125, 0.25, 0.438) | −0.472 | −0.390 | −0.354 | −0.135 | 0.013 | 0.326 | 0.565 | 0.713 |
| (0, 0.125, 0.5) | −0.328 | −0.079 | 0.013 | 0.138 | 0.264 | 0.423 | 0.563 | 0.631 |
| (−0.25, 0.375, 0) | −1.001 | −0.770 | −0.648 | −0.447 | −0.305 | 0.014 | 0.455 | 0.632 |
| (0, 0, 0.062) | −0.332 | −0.253 | −0.018 | 0.014 | 0.373 | 0.422 | 0.506 | 0.582 |
| (0.25, −0.375, 0.062) | −0.981 | −0.750 | −0.660 | −0.451 | −0.314 | 0.014 | 0.452 | 0.610 |
| (0, 0.125, 0.125) | −0.272 | −0.091 | −0.014 | 0.034 | 0.365 | 0.399 | 0.587 | 0.619 |
| (0.125, 0, 0.188) | −0.549 | −0.324 | −0.154 | −0.014 | 0.114 | 0.621 | 0.683 | 0.849 |
| (0, 0.5, 0.312) | −0.463 | −0.320 | −0.266 | −0.014 | 0.266 | 0.617 | 0.823 | 0.894 |
| (0, 0.125, 0.375) | −0.291 | −0.057 | 0.014 | 0.125 | 0.299 | 0.402 | 0.588 | 0.668 |
| (0.188, −0.125, 0.375) | −0.767 | −0.573 | −0.467 | −0.229 | 0.014 | 0.522 | 0.796 | 0.871 |
| (0.125, −0.125, 0.062) | −0.458 | −0.359 | −0.223 | −0.015 | 0.100 | 0.501 | 0.660 | 0.741 |
| (0.125, −0.375, 0.188) | −0.601 | −0.497 | −0.349 | −0.143 | −0.015 | 0.286 | 0.544 | 0.674 |
| (0.125, 0.25, 0.375) | −0.501 | −0.391 | −0.359 | −0.133 | −0.015 | 0.320 | 0.573 | 0.717 |
| (0, 0.125, 0.438) | −0.307 | −0.066 | 0.015 | 0.130 | 0.284 | 0.415 | 0.574 | 0.651 |
| (0.062, 0.25, 0.062) | −0.491 | −0.335 | −0.148 | −0.016 | 0.160 | 0.366 | 0.686 | 0.773 |
| (0.062, −0.125, 0.062) | −0.435 | −0.188 | −0.050 | 0.016 | 0.161 | 0.321 | 0.662 | 0.768 |
| (0.188, 0, 0.125) | −0.758 | −0.545 | −0.409 | −0.145 | −0.016 | 0.581 | 0.655 | 0.866 |
| (0, 0.25, 0.125) | −0.334 | −0.172 | −0.123 | 0.016 | 0.404 | 0.552 | 0.634 | 0.734 |
| (0.25, −0.375, 0.125) | −0.943 | −0.736 | −0.667 | −0.460 | −0.329 | 0.016 | 0.443 | 0.596 |
| (0.5, 0, 0.25) | −1.296 | −1.057 | −0.852 | −0.761 | −0.452 | −0.381 | −0.016 | 0.090 |
| (0, −0.125, 0.25) | −0.383 | −0.214 | −0.016 | 0.104 | 0.285 | 0.431 | 0.547 | 0.572 |
| (0.125, 0.125, 0.375) | −0.591 | −0.374 | −0.217 | −0.016 | 0.064 | 0.585 | 0.627 | 0.732 |
| (−0.125, 0.25, 0.062) | −0.532 | −0.457 | −0.365 | −0.075 | 0.017 | 0.336 | 0.607 | 0.691 |
| (0, −0.375, 0.062) | −0.421 | −0.327 | −0.254 | 0.017 | 0.380 | 0.634 | 0.747 | 0.785 |
| (0.125, 0, 0.125) | −0.520 | −0.323 | −0.165 | −0.017 | 0.120 | 0.589 | 0.696 | 0.841 |
| (−0.438, 0, 0.062) | −1.268 | −1.052 | −0.804 | −0.676 | −0.484 | −0.366 | 0.018 | 0.220 |
| (0.125, 0.25, 0.062) | −0.536 | −0.452 | −0.392 | −0.104 | −0.018 | 0.319 | 0.620 | 0.721 |
| (−0.25, 0.375, 0.062) | −1.007 | −0.796 | −0.635 | −0.446 | −0.306 | 0.018 | 0.452 | 0.659 |
| (0.062, −0.125, 0.125) | −0.442 | −0.202 | −0.053 | 0.018 | 0.162 | 0.338 | 0.650 | 0.770 |
| (0.125, −0.375, 0.25) | −0.581 | −0.479 | −0.356 | −0.147 | −0.018 | 0.291 | 0.544 | 0.676 |
| (0.125, 0.125, 0.312) | −0.588 | −0.384 | −0.216 | −0.019 | 0.037 | 0.597 | 0.629 | 0.739 |
| (0.312, −0.25, 0.312) | −1.045 | −0.893 | −0.693 | −0.595 | −0.491 | −0.019 | 0.479 | 0.584 |
| (0.312, 0.125, 0) | −0.957 | −0.794 | −0.741 | −0.489 | −0.378 | −0.020 | 0.443 | 0.571 |
| (0.125, −0.375, 0.125) | −0.610 | −0.514 | −0.360 | −0.135 | −0.020 | 0.277 | 0.545 | 0.680 |
| (0.125, −0.125, 0.25) | −0.493 | −0.317 | −0.216 | −0.020 | 0.105 | 0.556 | 0.619 | 0.735 |
| (0, −0.375, 0.125) | −0.413 | −0.307 | −0.252 | −0.021 | 0.340 | 0.627 | 0.744 | 0.788 |
| (0.25, −0.375, 0.188) | −0.909 | −0.731 | −0.661 | −0.480 | −0.343 | 0.021 | 0.429 | 0.590 |
| (0, 0.125, 0.062) | −0.288 | −0.140 | −0.022 | 0.023 | 0.376 | 0.415 | 0.561 | 0.607 |
| (0.312, 0.25, 0.188) | −1.091 | −0.893 | −0.720 | −0.568 | −0.389 | −0.022 | 0.514 | 0.654 |
| (0.062, −0.25, 0.188) | −0.453 | −0.314 | −0.131 | −0.022 | 0.088 | 0.348 | 0.632 | 0.799 |
| (0.062, 0.25, 0.438) | −0.447 | −0.308 | −0.129 | −0.022 | 0.185 | 0.360 | 0.601 | 0.766 |
| (0, 0.125, 0) | −0.321 | −0.188 | −0.027 | 0.023 | 0.370 | 0.439 | 0.541 | 0.591 |
| (0.062, −0.25, 0.062) | −0.427 | −0.349 | −0.122 | −0.023 | 0.091 | 0.352 | 0.679 | 0.752 |
| (0, −0.125, 0.188) | −0.399 | −0.242 | −0.023 | 0.072 | 0.313 | 0.445 | 0.553 | 0.554 |
| (0.125, 0, 0) | −0.474 | −0.341 | −0.191 | 0.024 | 0.119 | 0.528 | 0.711 | 0.834 |
| (0, 0, 0.188) | −0.309 | −0.194 | 0.024 | 0.024 | 0.290 | 0.403 | 0.580 | 0.598 |
| (−0.375, 0.375, 0.188) | −1.059 | −0.986 | −0.877 | −0.603 | −0.473 | −0.024 | 0.545 | 0.671 |
| (0.188, −0.125, 0.25) | −0.726 | −0.552 | −0.466 | −0.209 | 0.024 | 0.527 | 0.768 | 0.879 |
| (0.188, −0.25, 0.312) | −0.685 | −0.559 | −0.516 | −0.314 | −0.024 | 0.440 | 0.593 | 0.713 |
| (0.188, −0.125, 0.312) | −0.745 | −0.552 | −0.478 | −0.220 | 0.024 | 0.522 | 0.801 | 0.865 |
| (0, 0.375, 0.438) | −0.394 | −0.343 | −0.246 | −0.024 | 0.313 | 0.576 | 0.692 | 0.863 |
| (−0.312, 0.125, 0) | −1.015 | −0.795 | −0.740 | −0.526 | −0.395 | −0.025 | 0.410 | 0.600 |
| (−0.25, 0.375, 0.125) | −1.012 | −0.825 | −0.619 | −0.448 | −0.317 | 0.025 | 0.445 | 0.688 |
| (0.188, −0.25, 0.25) | −0.692 | −0.547 | −0.509 | −0.304 | −0.025 | 0.466 | 0.592 | 0.707 |
| (0, 0.25, 0.062) | −0.342 | −0.175 | −0.128 | −0.026 | 0.391 | 0.566 | 0.645 | 0.712 |
| (−0.375, 0.375, 0.125) | −1.075 | −0.981 | −0.877 | −0.628 | −0.492 | −0.026 | 0.546 | 0.675 |
| (−0.375, −0.375, 0.125) | −1.062 | −0.970 | −0.879 | −0.580 | −0.446 | −0.026 | 0.543 | 0.664 |
| (0.5, −0.125, 0.188) | −1.244 | −1.115 | −0.792 | −0.690 | −0.497 | −0.405 | 0.026 | 0.266 |
| (0.125, 0.125, 0.25) | −0.573 | −0.392 | −0.218 | −0.032 | 0.026 | 0.604 | 0.632 | 0.745 |
| (0.188, 0, 0.062) | −0.747 | −0.557 | −0.376 | −0.159 | −0.027 | 0.577 | 0.648 | 0.851 |
| (−0.438, 0, 0.125) | −1.280 | −1.033 | −0.804 | −0.670 | −0.505 | −0.331 | 0.027 | 0.182 |
| (0.062, 0.25, 0.125) | −0.495 | −0.330 | −0.145 | −0.027 | 0.183 | 0.370 | 0.687 | 0.771 |
| (0.25, −0.375, 0.25) | −0.894 | −0.733 | −0.635 | −0.510 | −0.353 | 0.027 | 0.414 | 0.590 |
| (0, −0.375, 0.438) | −0.484 | −0.320 | −0.243 | −0.027 | 0.266 | 0.577 | 0.703 | 0.816 |
| (0, −0.125, 0.125) | −0.415 | −0.241 | −0.028 | 0.047 | 0.338 | 0.457 | 0.537 | 0.563 |
| (0.5, −0.125, 0.125) | −1.249 | −1.063 | −0.832 | −0.702 | −0.491 | −0.398 | 0.028 | 0.298 |
| (0, 0.375, 0.5) | −0.410 | −0.356 | −0.244 | −0.028 | 0.289 | 0.575 | 0.695 | 0.838 |
| (0.125, 0.125, 0) | −0.496 | −0.391 | −0.260 | −0.029 | 0.082 | 0.537 | 0.657 | 0.742 |
| (0, −0.125, 0.062) | −0.371 | −0.222 | −0.029 | 0.030 | 0.357 | 0.458 | 0.531 | 0.576 |
| (0.438, 0.375, 0.188) | −1.199 | −1.047 | −0.772 | −0.645 | −0.381 | 0.029 | 0.491 | 0.602 |
| (0.125, −0.375, 0.312) | −0.557 | −0.460 | −0.381 | −0.146 | −0.029 | 0.291 | 0.544 | 0.684 |
| (−0.062, 0.125, 0) | −0.434 | −0.181 | −0.054 | 0.030 | 0.162 | 0.309 | 0.667 | 0.774 |
| (−0.125, 0.25, 0) | −0.534 | −0.452 | −0.337 | −0.067 | 0.030 | 0.345 | 0.593 | 0.682 |
| (0.438, 0.375, 0) | −1.183 | −0.987 | −0.792 | −0.637 | −0.423 | 0.030 | 0.494 | 0.612 |
| (0.438, 0.375, 0.062) | −1.197 | −1.021 | −0.755 | −0.645 | −0.402 | 0.030 | 0.499 | 0.600 |
| (−0.438, −0.375, 0.062) | −1.148 | −0.954 | −0.841 | −0.637 | −0.451 | 0.030 | 0.488 | 0.623 |

For the density VASP printed:

```
       N       E                     dE             d eps       ncg     rms          rms(c)
DAV:   1    -0.120001017393E+04   -0.12000E+04   -0.58618E+00 37240   0.169E+01    0.229E+00
DAV:   2    -0.120005667292E+04   -0.46499E-01   -0.10452E+00 40584   0.119E+01    0.179E+00
DAV:   3    -0.120006372233E+04   -0.70494E-02   -0.36845E-01 44968   0.594E+00    0.152E+00
DAV:   4    -0.120008062024E+04   -0.16898E-01   -0.12494E-01 42984   0.275E+00    0.779E-01
DAV:   5    -0.120008539487E+04   -0.47746E-02   -0.29414E-02 40472   0.168E+00    0.198E-01
DAV:   6    -0.120008644746E+04   -0.10526E-02   -0.90797E-03 40192   0.824E-01    0.599E-02
DAV:   7    -0.120008673712E+04   -0.28966E-03   -0.28819E-03 36128   0.432E-01    0.407E-02
DAV:   8    -0.120008682449E+04   -0.87374E-04   -0.79878E-04 22008   0.256E-01    0.155E-02
DAV:   9    -0.120008684932E+04   -0.24825E-04   -0.33292E-04 20432   0.205E-01    0.940E-03
DAV:  10    -0.120008685410E+04   -0.47847E-05   -0.11689E-04 18816   0.147E-01    0.452E-03
DAV:  11    -0.120008685295E+04    0.11544E-05   -0.41324E-05 17640   0.115E-01
   1 F= -.12000869E+04 E0= -.12000688E+04  d E =-.361554E-01
```

### The Fermi surface

Counting the electrons on the fine mesh at 300 K puts the Fermi level +24 meV from VASP's. The sheets are:

| Band | Share of the zone filled | States per eV and cell | Speed (10⁶ m/s) | Width (eV) |
| --- | --- | --- | --- | --- |
| 176 | 0.991 | 0.502 | 0.17 | 1.03 |
| 177 | 0.905 | 2.00 | 0.26 | 0.94 |
| 178 | 0.749 | 1.84 | 0.30 | 1.02 |
| 179 | 0.332 | 1.66 | 0.63 | 1.06 |
| 180 | 0.023 | 0.759 | 0.25 | 0.85 |

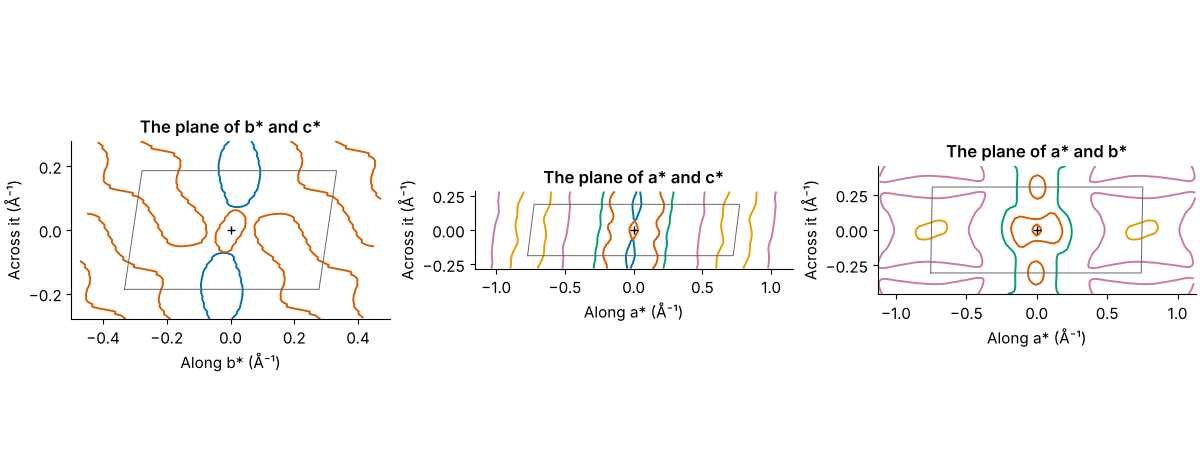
The Fermi surface of Er3Bi8Sb (F2), cut by three planes through Γ, which the cross marks. The grey outline is one cell of the reciprocal lattice, whose a*, b* and c* lie along the Cartesian directions (0.12, 0.99, 0.02), (0.00, 0.00, 1.00) and (0.99, 0.00, 0.15). Colours tell the bands apart.

### Conduction

With one time τ between collisions, σ/τ = e² ∑ vv (−∂f/∂E) over a unit volume. At 300 K, in 10¹⁹ S/(m s), it is:

```
    1.369     0.000    -1.444
    0.000     8.813     0.000
   -1.444     0.000    11.922
```

Each principal value gives a plasma energy ħ√(σ/τε₀). With one free path λ instead, σ/λ is the same sum with each term over its speed. In 10¹⁴ S/m² it is:

```
    0.448     0.000    -0.239
    0.000     2.178     0.000
   -0.239     0.000     2.066
```

5 bands cross the Fermi level, with 0.28 states per eV and atom and a root mean square speed of 0.39×10⁶ m/s. The unscreened plasma energies along the principal axes are 0.76, 2.1 and 2.4 eV. The product of the resistivity and the free path is 64×10⁻¹⁶ Ω m², the inverse of the mean σ/λ, which is for grains side by side.

| T (K) | Fermi level (meV) | States per eV and atom | σ/τ (S/(m s)) | σ/τ on the coarser mesh | S (μV/K) | S on the coarser mesh |
| --- | --- | --- | --- | --- | --- | --- |
| 300 | +24 | 0.284 | 7.37×10¹⁹ | 5.66×10¹⁹ | −5.6 | −1.8 |
| 600 | +28 | 0.270 | 7.39×10¹⁹ | 5.78×10¹⁹ | −9.7 | −4.5 |
| 900 | +34 | 0.267 | 7.49×10¹⁹ | 5.86×10¹⁹ | −12.2 | −5.3 |

### Limits

Two bands touch within 0.1 eV of the Fermi level. The Fourier series rounds that crossing, which tends to make the density of states too high and the speeds too low. Spin–orbit coupling, which is strong on Bi, may split bands and reshape the sheets. A mesh twice as coarse, on the same density, changes the mean σ/τ by 23%, and a Fourier series smooths the places where bands cross. Spin–orbit coupling is left out. The time between collisions wasn't calculated, since that needs the coupling to phonons, so no resistivity is predicted. One time for all carriers often gives a metal's Seebeck coefficient the wrong sign.
